# Photoelasticity: CoSn4S2N2O12, polymorph S6

The nominal charges in CoSn4S2N2O12 are Co +2, Sn +4, S +6, N -3 and O -2.

The modes are from r²SCAN+rVV10 with a Hubbard U of 4.58 eV on Co, and the response to a field from HSE06, in our DFT code. The log of the vibrations tells of the spins and the U.

A strain changes the refractive indices. The photoelastic tensor p is the slope of the inverse of ε∞ against the strain.

The relaxed cell was strained in each of the six ways, in both senses, with the atoms held at their fractional places. The stress in GPa, positive in tension, and the forces in eV/Å are from r²SCAN+rVV10 with a Hubbard U of 4.58 eV on Co on a mesh of 7×5×2 k-points. ε∞ is from HSE06 on a mesh of 3×3×1. Shears are engineering strains, and tensors are listed as xx, yy, zz, yz, xz and xy. Our DFT code returned:

```
strain xx +1%
stress 2.0739 1.1269 1.1379 0.0000 0.1129 0.0000
ε∞ 3.262565 3.544705 2.820822 -0.001972 -0.019977 -0.000048
N1 -0.89604 0.00027 -0.60647
N2 0.89716 -0.00027 0.60856
N3 -0.00016 -0.00231 0.00031
N4 -0.00016 0.00228 0.00031
O1 -0.02360 -0.00001 0.01521
O2 -0.02586 0.00373 -0.00991
O3 0.03272 -0.00270 0.01063
O4 -0.04427 0.00000 -0.00095
O5 0.07109 -0.01198 0.00899
O6 -0.05331 0.01596 -0.02835
O7 0.14764 -0.14207 0.03553
O8 0.07110 0.01192 0.00901
O9 -0.15536 0.15019 -0.03993
O10 0.08667 -0.10959 0.02027
O11 -0.02586 -0.00373 -0.00991
O12 0.08342 0.00003 -0.07193
O13 0.03272 0.00270 0.01063
O14 0.03062 0.00001 -0.00922
O15 0.04328 0.00001 -0.02080
O16 -0.05241 -0.00001 0.02092
O17 -0.36336 -0.00010 0.26669
O18 -0.05331 -0.01593 -0.02836
O19 0.14763 0.14207 0.03565
O20 -0.04913 0.00002 -0.03273
O21 -0.15539 -0.15018 -0.04006
O22 0.08669 0.10959 0.02036
O23 -0.02556 0.00000 0.00253
O24 -0.03478 -0.00001 0.01405
S1 0.08836 -0.00002 0.01695
S2 0.30919 0.00000 0.07366
S3 0.04640 0.00005 -0.12271
S4 -0.15158 0.00006 -0.19729
Co1 0.01272 -0.00150 0.00945
Co2 0.01277 0.00152 0.00944
Sn1 -0.00857 0.00000 0.00734
Sn2 0.01581 0.00824 0.00779
Sn3 -0.05013 -0.00003 0.06539
Sn4 -0.01183 -0.03919 -0.04851
Sn5 -0.00454 0.00000 -0.00594
Sn6 0.01581 -0.00825 0.00778
Sn7 -0.03473 -0.00002 0.04413
Sn8 -0.01183 0.03923 -0.04847

strain xx -1%
stress -2.1664 -1.2235 -1.2458 0.0000 -0.1152 0.0000
ε∞ 3.223158 3.537559 2.821848 -0.001767 -0.017619 -0.000042
N1 0.93687 -0.00029 0.64734
N2 -0.93806 0.00029 -0.64976
N3 0.00024 -0.00014 0.00003
N4 0.00024 0.00012 0.00003
O1 0.02037 0.00001 -0.01197
O2 0.02290 -0.00360 0.00719
O3 -0.02990 0.00285 -0.00739
O4 0.04304 0.00000 0.00385
O5 -0.07415 0.01238 -0.01073
O6 0.05294 -0.01662 0.02809
O7 -0.14989 0.14926 -0.04006
O8 -0.07414 -0.01241 -0.01074
O9 0.15766 -0.15321 0.04153
O10 -0.08266 0.11091 -0.01428
O11 0.02290 0.00360 0.00719
O12 -0.08568 -0.00003 0.07566
O13 -0.02990 -0.00285 -0.00739
O14 -0.02805 0.00000 0.00711
O15 -0.04142 -0.00001 0.01948
O16 0.05089 0.00001 -0.01882
O17 0.37999 0.00011 -0.28715
O18 0.05295 0.01660 0.02811
O19 -0.14995 -0.14926 -0.04017
O20 0.04864 -0.00002 0.03436
O21 0.15769 0.15321 0.04166
O22 -0.08268 -0.11091 -0.01438
O23 0.02194 0.00000 0.00141
O24 0.04476 0.00000 -0.01989
S1 -0.08957 -0.00001 -0.01848
S2 -0.31427 0.00000 -0.07580
S3 -0.05174 -0.00001 0.13653
S4 0.14120 -0.00006 0.20445
Co1 -0.01541 0.00368 -0.00666
Co2 -0.01539 -0.00364 -0.00666
Sn1 0.00908 0.00000 -0.00785
Sn2 -0.01787 -0.00928 -0.00988
Sn3 0.05535 0.00003 -0.07231
Sn4 0.01217 0.04008 0.05054
Sn5 0.00604 0.00000 0.00490
Sn6 -0.01787 0.00929 -0.00988
Sn7 0.03857 0.00002 -0.04969
Sn8 0.01216 -0.04012 0.05050

strain yy +1%
stress 1.1202 3.7916 0.8068 0.0006 0.0708 -0.0001
ε∞ 3.258890 3.576242 2.833793 -0.002083 -0.018570 -0.000052
N1 0.00461 -0.00001 0.00316
N2 -0.00289 0.00000 -0.00035
N3 -0.00043 1.56472 0.00102
N4 -0.00053 -1.56475 -0.00020
O1 -0.04532 -0.00002 0.02980
O2 -0.04872 -0.01180 -0.03188
O3 0.05408 -0.00689 0.04002
O4 -0.08247 -0.00004 0.05307
O5 0.09873 0.04952 0.07012
O6 -0.04627 0.03940 -0.01001
O7 0.21098 -0.45834 -0.00887
O8 0.09875 -0.04970 0.07011
O9 -0.24887 0.57952 -0.06771
O10 0.11783 -0.32374 0.06963
O11 -0.04871 0.01190 -0.03186
O12 0.10369 0.00013 -0.11188
O13 0.05408 0.00679 0.04003
O14 0.04219 0.00003 -0.01995
O15 0.05579 0.00004 -0.03504
O16 -0.05043 -0.00003 0.02089
O17 -0.02716 -0.00002 -0.01407
O18 -0.04626 -0.03938 -0.01006
O19 0.21098 0.45828 -0.00855
O20 0.01019 0.00004 -0.02045
O21 -0.24882 -0.57929 -0.06811
O22 0.11776 0.32353 0.06979
O23 -0.04930 -0.00005 0.04995
O24 -0.05462 -0.00003 0.04201
S1 0.08455 -0.00004 0.01429
S2 0.49097 -0.00020 0.09453
S3 -0.36487 -0.00001 0.07226
S4 -0.18915 0.00035 -0.27586
Co1 -0.05419 0.03133 0.03092
Co2 -0.05416 -0.03133 0.03089
Sn1 -0.00261 0.00000 -0.00900
Sn2 0.01205 0.00796 -0.00960
Sn3 -0.05854 0.00004 -0.01326
Sn4 0.00251 0.11049 -0.03092
Sn5 -0.00220 0.00002 -0.01968
Sn6 0.01206 -0.00795 -0.00960
Sn7 -0.05772 -0.00001 0.03547
Sn8 0.00242 -0.11049 -0.03101

strain yy -1%
stress -1.2314 -4.1149 -0.8766 -0.0007 -0.0772 0.0001
ε∞ 3.227077 3.507091 2.809337 -0.001671 -0.018968 -0.000039
N1 -0.00383 0.00000 -0.00247
N2 0.00194 0.00000 -0.00093
N3 0.00054 -1.69448 -0.00082
N4 0.00065 1.69445 0.00054
O1 0.05377 0.00004 -0.03730
O2 0.05783 0.01230 0.04075
O3 -0.06343 0.00713 -0.04824
O4 0.09346 0.00005 -0.06064
O5 -0.11154 -0.05088 -0.07954
O6 0.05604 -0.04210 0.01680
O7 -0.23060 0.49158 0.00824
O8 -0.11156 0.05108 -0.07953
O9 0.27281 -0.61967 0.07466
O10 -0.12862 0.34871 -0.07573
O11 0.05783 -0.01242 0.04073
O12 -0.11647 -0.00016 0.12795
O13 -0.06343 -0.00700 -0.04825
O14 -0.05130 -0.00004 0.02808
O15 -0.06598 -0.00005 0.04420
O16 0.05926 0.00004 -0.02797
O17 0.02912 0.00002 0.01265
O18 0.05603 0.04206 0.01685
O19 -0.23063 -0.49153 0.00789
O20 -0.01268 -0.00005 0.01937
O21 0.27274 0.61941 0.07510
O22 -0.12853 -0.34845 -0.07590
O23 0.05881 0.00007 -0.05983
O24 0.04847 0.00001 -0.03660
S1 -0.09058 0.00002 -0.01413
S2 -0.53746 0.00023 -0.10763
S3 0.40178 0.00002 -0.07080
S4 0.21119 -0.00038 0.28945
Co1 0.05931 -0.03320 -0.03082
Co2 0.05930 0.03325 -0.03079
Sn1 0.00381 0.00000 0.00755
Sn2 -0.01314 -0.00927 0.00834
Sn3 0.06075 -0.00005 0.01449
Sn4 -0.00325 -0.11865 0.03142
Sn5 0.00214 -0.00002 0.01973
Sn6 -0.01314 0.00926 0.00834
Sn7 0.06177 0.00002 -0.03670
Sn8 -0.00315 0.11864 0.03151

strain zz +1%
stress 1.1397 0.8059 1.7578 0.0001 0.0513 0.0000
ε∞ 3.244734 3.548698 2.822468 -0.001884 -0.018903 -0.000048
N1 -0.43041 0.00012 -0.28186
N2 0.42592 -0.00013 0.28695
N3 0.00083 -0.00005 0.00044
N4 0.00083 0.00002 0.00044
O1 0.00586 0.00003 -0.02428
O2 -0.00874 0.00313 -0.01319
O3 -0.00081 0.00121 -0.00844
O4 0.02928 0.00005 -0.06260
O5 0.00065 0.00780 -0.04184
O6 0.00189 -0.01244 0.02909
O7 -0.02789 0.02493 0.07837
O8 0.00063 -0.00767 -0.04188
O9 -0.02156 0.02336 -0.01490
O10 0.00265 -0.05149 0.00713
O11 -0.00875 -0.00319 -0.01321
O12 0.08899 -0.00006 -0.11306
O13 -0.00081 -0.00113 -0.00844
O14 -0.00327 -0.00003 0.00700
O15 0.01377 -0.00002 -0.00778
O16 -0.00911 0.00003 -0.00560
O17 -0.27442 -0.00012 0.42070
O18 0.00188 0.01241 0.02911
O19 -0.02791 -0.02498 0.07840
O20 -0.00553 0.00007 -0.28238
O21 -0.02163 -0.02349 -0.01496
O22 0.00273 0.05163 0.00727
O23 0.00553 0.00002 0.04277
O24 0.03058 0.00001 -0.00981
S1 -0.04682 -0.00005 0.12391
S2 0.04473 0.00011 0.01234
S3 0.30131 0.00008 -0.15572
S4 -0.06991 -0.00012 -0.25926
Co1 0.09154 -0.02250 0.06528
Co2 0.09154 0.02248 0.06530
Sn1 -0.00605 0.00000 0.02133
Sn2 0.00167 -0.00253 0.02136
Sn3 -0.12076 -0.00008 0.11722
Sn4 -0.02977 0.00323 -0.04456
Sn5 0.00515 -0.00001 -0.00083
Sn6 0.00167 0.00251 0.02136
Sn7 -0.00578 0.00000 0.01342
Sn8 -0.02970 -0.00317 -0.04457

strain zz -1%
stress -1.2440 -0.8772 -1.8733 -0.0002 -0.0519 0.0000
ε∞ 3.240209 3.533133 2.820136 -0.001851 -0.018619 -0.000042
N1 0.44258 -0.00013 0.28235
N2 -0.43745 0.00013 -0.28840
N3 -0.00095 -0.00242 -0.00008
N4 -0.00096 0.00240 -0.00009
O1 -0.01176 -0.00003 0.03203
O2 0.00491 -0.00313 0.00888
O3 0.00598 -0.00117 0.01479
O4 -0.03640 -0.00006 0.07182
O5 0.00229 -0.00885 0.04849
O6 -0.00670 0.01356 -0.03574
O7 0.02992 -0.02613 -0.08208
O8 0.00232 0.00868 0.04854
O9 0.02320 -0.02340 0.01606
O10 0.00368 0.05000 -0.00150
O11 0.00493 0.00320 0.00890
O12 -0.09420 0.00007 0.11539
O13 0.00598 0.00109 0.01479
O14 0.00826 0.00004 -0.01227
O15 -0.01019 0.00004 0.00308
O16 0.00423 -0.00004 0.01229
O17 0.29260 0.00013 -0.44345
O18 -0.00668 -0.01352 -0.03577
O19 0.02992 0.02618 -0.08210
O20 0.01474 -0.00009 0.30458
O21 0.02328 0.02353 0.01613
O22 0.00358 -0.05015 -0.00164
O23 -0.01047 -0.00003 -0.04051
O24 -0.02895 -0.00001 0.00771
S1 0.05414 0.00003 -0.13515
S2 -0.04858 -0.00011 -0.01338
S3 -0.32485 -0.00006 0.15199
S4 0.06416 0.00012 0.26299
Co1 -0.10247 0.02308 -0.07132
Co2 -0.10244 -0.02301 -0.07135
Sn1 0.00647 0.00000 -0.02260
Sn2 -0.00183 0.00193 -0.02261
Sn3 0.13264 0.00008 -0.12350
Sn4 0.03316 -0.00524 0.04751
Sn5 -0.00618 0.00001 0.00137
Sn6 -0.00182 -0.00191 -0.02261
Sn7 0.00685 0.00000 -0.01106
Sn8 0.03308 0.00518 0.04752

strain yz +2%
stress -0.0448 -0.0510 -0.0458 1.3567 0.0001 0.1673
ε∞ 3.242504 3.540881 2.821267 0.013366 -0.018762 -0.001064
N1 -0.00127 0.00076 -0.00059
N2 0.00107 -0.00331 0.00084
N3 -0.00076 0.00932 -0.00241
N4 0.00084 -0.00745 0.00278
O1 0.00413 0.05270 -0.00269
O2 0.01476 -0.09379 0.02058
O3 0.00048 0.08743 0.00159
O4 0.00332 0.08401 -0.00264
O5 0.02815 0.14760 0.03453
O6 0.01918 -0.00959 -0.01827
O7 0.00626 0.01251 -0.05830
O8 -0.03888 0.15089 -0.04564
O9 0.09835 -0.17297 0.05365
O10 -0.10972 0.19213 -0.12385
O11 -0.00690 -0.09417 -0.01188
O12 -0.00738 -0.26630 0.00784
O13 -0.00716 0.08656 -0.00819
O14 -0.00346 -0.07602 0.00374
O15 -0.00413 -0.08426 0.00374
O16 0.00353 0.07290 -0.00301
O17 0.00244 0.08424 -0.00051
O18 -0.01217 -0.01071 0.02192
O19 -0.01018 0.01677 0.05591
O20 0.00303 -0.09094 -0.00213
O21 -0.09650 -0.17659 -0.05498
O22 0.10764 0.18669 0.12901
O23 0.00273 0.10401 -0.00520
O24 -0.00162 0.01634 0.00335
S1 0.00195 0.02882 -0.00128
S2 -0.00157 0.29869 0.00435
S3 0.00000 0.05781 0.00266
S4 0.00602 -0.57386 0.00390
Co1 0.02140 0.01497 -0.01297
Co2 -0.02475 0.01478 0.01211
Sn1 -0.00041 0.02004 -0.00133
Sn2 0.00357 -0.00591 0.00193
Sn3 0.00449 -0.09310 -0.00118
Sn4 -0.10543 0.01772 0.00969
Sn5 0.00052 -0.02696 0.00031
Sn6 -0.00395 -0.00624 -0.00452
Sn7 -0.00007 0.00690 -0.00438
Sn8 0.10246 0.02757 -0.00845

strain yz -2%
stress -0.0447 -0.0537 -0.0464 -1.3567 0.0001 -0.1673
ε∞ 3.242483 3.541251 2.821402 -0.017065 -0.018753 0.000976
N1 -0.00206 -0.00076 -0.00111
N2 0.00185 0.00330 0.00136
N3 0.00084 0.00486 0.00281
N4 -0.00076 -0.00677 -0.00245
O1 0.00422 -0.05272 -0.00283
O2 -0.00681 0.09421 -0.01176
O3 -0.00727 -0.08656 -0.00836
O4 0.00350 -0.08402 -0.00289
O5 -0.03907 -0.15093 -0.04595
O6 -0.01208 0.01062 0.02200
O7 -0.01057 -0.01602 0.05603
O8 0.02798 -0.14757 0.03422
O9 -0.09613 0.17576 -0.05475
O10 0.10745 -0.18637 0.12876
O11 0.01485 0.09377 0.02070
O12 -0.00741 0.26632 0.00807
O13 0.00038 -0.08746 0.00142
O14 -0.00354 0.07603 0.00385
O15 -0.00420 0.08427 0.00386
O16 0.00360 -0.07292 -0.00312
O17 0.00208 -0.08424 0.00010
O18 0.01928 0.00970 -0.01819
O19 0.00587 -0.01326 -0.05817
O20 0.00299 0.09093 -0.00251
O21 0.09875 0.17386 0.05386
O22 -0.10994 -0.19249 -0.12411
O23 0.00282 -0.10402 -0.00531
O24 -0.00149 -0.01635 0.00326
S1 0.00173 -0.02882 -0.00113
S2 -0.00232 -0.29873 0.00397
S3 0.00109 -0.05780 0.00229
S4 0.00624 0.57389 0.00438
Co1 -0.02450 -0.01486 0.01219
Co2 0.02165 -0.01487 -0.01290
Sn1 -0.00042 -0.02004 -0.00130
Sn2 -0.00397 0.00623 -0.00447
Sn3 0.00440 0.09311 -0.00092
Sn4 0.10240 -0.02775 -0.00851
Sn5 0.00054 0.02696 0.00036
Sn6 0.00356 0.00592 0.00198
Sn7 0.00002 -0.00690 -0.00443
Sn8 -0.10549 -0.01754 0.00966

strain xz +2%
stress 0.1315 0.0944 0.0120 0.0000 2.8010 -0.0003
ε∞ 3.239356 3.541567 2.823101 -0.001842 0.001798 -0.000029
N1 -1.20059 0.00037 -0.84479
N2 1.20354 -0.00037 0.83443
N3 0.00201 0.00277 0.00157
N4 0.00202 -0.00280 0.00156
O1 -0.03725 -0.00007 0.06676
O2 0.03632 -0.00248 0.05360
O3 -0.02936 -0.00236 -0.04694
O4 -0.06539 -0.00012 0.13948
O5 0.02379 0.02718 0.00672
O6 -0.00369 0.00908 0.05911
O7 0.08830 -0.01429 0.00594
O8 0.02379 -0.02703 0.00666
O9 -0.07509 0.08179 -0.03067
O10 -0.00009 -0.06288 -0.04289
O11 0.03633 0.00234 0.05361
O12 -0.15971 0.00000 0.19270
O13 -0.02935 0.00250 -0.04694
O14 0.04593 0.00007 -0.06815
O15 0.01954 0.00007 -0.03507
O16 -0.01934 -0.00007 0.06687
O17 0.66984 0.00018 -0.65189
O18 -0.00372 -0.00920 0.05910
O19 0.08864 0.01471 0.00595
O20 -0.17706 0.00006 -0.17209
O21 -0.07539 -0.08225 -0.03082
O22 0.00011 0.06319 -0.04277
O23 -0.06468 -0.00007 0.09258
O24 0.12105 0.00000 -0.04697
S1 0.09598 0.00013 -0.14840
S2 0.12221 0.00046 0.07540
S3 -0.29823 -0.00054 0.58261
S4 -0.52863 -0.00025 -0.02352
Co1 0.00209 0.02539 0.28592
Co2 0.00209 -0.02573 0.28587
Sn1 0.01053 0.00000 -0.02714
Sn2 0.01816 0.01132 -0.01382
Sn3 0.20427 0.00011 -0.35759
Sn4 -0.07854 -0.08368 -0.07761
Sn5 -0.00059 0.00000 -0.01367
Sn6 0.01815 -0.01130 -0.01383
Sn7 0.09053 -0.00001 -0.06341
Sn8 -0.07851 0.08376 -0.07744

strain xz -2%
stress -0.3243 -0.2012 -0.1944 0.0000 -2.7986 0.0002
ε∞ 3.247785 3.540741 2.820830 -0.001902 -0.039176 -0.000063
N1 1.29768 -0.00041 0.89815
N2 -1.30094 0.00040 -0.88863
N3 -0.00183 -0.00505 -0.00165
N4 -0.00184 0.00502 -0.00165
O1 0.02487 0.00006 -0.05258
O2 -0.04878 0.00152 -0.06639
O3 0.04167 0.00293 0.06142
O4 0.05114 0.00010 -0.11921
O5 -0.02132 -0.02925 0.00509
O6 -0.00582 -0.00959 -0.07330
O7 -0.07908 0.01302 -0.02067
O8 -0.02132 0.02908 0.00516
O9 0.07574 -0.08010 0.02973
O10 0.01275 0.06059 0.05626
O11 -0.04878 -0.00137 -0.06640
O12 0.15383 0.00001 -0.18297
O13 0.04167 -0.00309 0.06141
O14 -0.03380 -0.00005 0.05328
O15 -0.00960 -0.00005 0.02322
O16 0.00939 0.00006 -0.05323
O17 -0.59913 -0.00015 0.59060
O18 -0.00579 0.00973 -0.07329
O19 -0.07943 -0.01343 -0.02067
O20 0.20060 -0.00007 0.19156
O21 0.07604 0.08059 0.02988
O22 0.01255 -0.06092 0.05614
O23 0.05096 0.00006 -0.08083
O24 -0.10483 0.00000 0.03821
S1 -0.08774 -0.00014 0.13544
S2 -0.12532 -0.00048 -0.06997
S3 0.21884 0.00053 -0.53334
S4 0.51059 0.00027 0.04125
Co1 -0.03011 -0.02132 -0.29372
Co2 -0.03010 0.02168 -0.29367
Sn1 -0.00943 0.00000 0.02371
Sn2 -0.02154 -0.01217 0.01007
Sn3 -0.18030 -0.00010 0.33335
Sn4 0.08347 0.08898 0.08576
Sn5 0.00220 0.00000 0.01523
Sn6 -0.02153 0.01215 0.01009
Sn7 -0.07905 0.00002 0.05162
Sn8 0.08343 -0.08907 0.08559

strain xy +2%
stress -0.0752 -0.1177 -0.0484 0.1675 -0.0027 2.1556
ε∞ 3.240969 3.539438 2.821179 -0.002959 -0.019339 0.008473
N1 -0.00368 0.00742 -0.00248
N2 0.00351 -0.00309 0.00216
N3 -0.00409 0.00567 0.00191
N4 0.00418 -0.00868 -0.00152
O1 0.00464 -0.11383 -0.00351
O2 -0.00258 -0.10928 -0.00305
O3 -0.01138 0.12394 -0.00587
O4 0.00701 -0.16281 -0.00373
O5 -0.01515 0.19132 0.04484
O6 0.03708 -0.10606 0.00854
O7 -0.45696 0.56836 0.01212
O8 -0.00128 0.19199 -0.05406
O9 0.37614 -0.65466 0.11047
O10 -0.24377 0.35119 -0.08361
O11 0.01207 -0.11032 0.00945
O12 -0.00478 0.18591 0.00630
O13 0.00153 0.12378 -0.00035
O14 -0.00486 0.09965 0.00285
O15 -0.00567 0.13243 0.00395
O16 0.00504 -0.12294 -0.00300
O17 0.00264 -0.15632 -0.00164
O18 -0.02450 -0.10131 -0.00249
O19 0.41523 0.51706 -0.01316
O20 -0.00558 -0.02877 0.00030
O21 -0.34948 -0.60317 -0.10022
O22 0.23031 0.32323 0.07723
O23 0.00468 -0.08489 -0.00277
O24 -0.00145 -0.02787 0.00104
S1 -0.01035 0.20161 0.00013
S2 -0.02609 1.24689 -0.00999
S3 0.03846 -0.81868 -0.00362
S4 0.01343 -0.67323 0.01445
Co1 0.01804 -0.15909 0.03728
Co2 -0.00034 -0.15173 -0.03840
Sn1 0.00087 -0.01541 0.00032
Sn2 0.01922 0.02012 0.00652
Sn3 0.00059 -0.05742 -0.00024
Sn4 -0.02763 0.02043 -0.12991
Sn5 -0.00016 -0.00406 0.00011
Sn6 -0.02127 0.02332 -0.00683
Sn7 0.00242 -0.08605 -0.00099
Sn8 0.02398 0.02534 0.13151

strain xy -2%
stress -0.0751 -0.1174 -0.0485 -0.1676 -0.0022 -2.1556
ε∞ 3.241178 3.539733 2.821307 -0.001583 -0.018779 -0.009341
N1 -0.00480 -0.00741 -0.00326
N2 0.00463 0.00307 0.00293
N3 0.00418 0.00843 -0.00151
N4 -0.00409 -0.00547 0.00190
O1 0.00462 0.11384 -0.00338
O2 0.01212 0.11031 0.00958
O3 0.00149 -0.12378 -0.00050
O4 0.00698 0.16282 -0.00351
O5 -0.00127 -0.19194 -0.05421
O6 -0.02449 0.10132 -0.00236
O7 0.41526 -0.51706 -0.01356
O8 -0.01515 -0.19138 0.04467
O9 -0.34948 0.60328 -0.09976
O10 0.23029 -0.32332 0.07693
O11 -0.00253 0.10927 -0.00291
O12 -0.00492 -0.18592 0.00631
O13 -0.01141 -0.12393 -0.00602
O14 -0.00484 -0.09965 0.00273
O15 -0.00567 -0.13243 0.00382
O16 0.00503 0.12295 -0.00286
O17 0.00311 0.15632 -0.00197
O18 0.03709 0.10604 0.00868
O19 -0.45694 -0.56837 0.01169
O20 -0.00574 0.02876 0.00017
O21 0.37613 0.65454 0.11097
O22 -0.24380 -0.35108 -0.08393
O23 0.00464 0.08490 -0.00264
O24 -0.00136 0.02786 0.00103
S1 -0.01029 -0.20163 -0.00014
S2 -0.02610 -1.24688 -0.01092
S3 0.03837 0.81870 -0.00256
S4 0.01307 0.67320 0.01497
Co1 -0.00031 0.15181 -0.03804
Co2 0.01807 0.15906 0.03763
Sn1 0.00088 0.01541 0.00032
Sn2 -0.02126 -0.02330 -0.00685
Sn3 0.00074 0.05741 -0.00046
Sn4 0.02391 -0.02553 0.13142
Sn5 -0.00016 0.00406 0.00010
Sn6 0.01924 -0.02014 0.00649
Sn7 0.00250 0.08605 -0.00097
Sn8 -0.02769 -0.02024 -0.12998
```

For the strain xx, ε∞ xx has the slope (3.262565 − 3.223158)/0.02 = 1.9703. The slope of the inverse is −ε∞⁻¹ (slope) ε∞⁻¹. Here and for the indices, ε∞ is the unstrained one of the permittivity's run, from a mesh of 5×3×1, whose xx, yy, zz, yz, xz and xy are 3.2600, 3.5398, 2.8204, 0.0003, -0.0174, 0.0000. With the light's pairs xx, yy, zz, yz, xz and xy as rows and the strains as columns, and averaged over the symmetry, p with the atoms held is:

```
-0.185  -0.150  -0.021   0.000   0.019   0.000
-0.029  -0.276  -0.062   0.000  -0.002   0.000
 0.007  -0.154  -0.015   0.000  -0.009   0.000
 0.000   0.000   0.000  -0.076   0.000   0.003
 0.012  -0.004   0.001   0.000  -0.111   0.000
 0.000   0.000   0.000   0.004   0.000  -0.039
```

The strain's forces shift the atoms by the inverse of the force constants times those forces, and the Raman tensors turn the shifts into a further change of ε∞, 4π/V times their product. That adds:

```
 0.226   0.202   0.226   0.000  -0.013   0.000
 0.191   0.220   0.244   0.000   0.005   0.000
 0.405   0.375   0.419   0.000   0.041   0.000
 0.000   0.000   0.000   0.018   0.000  -0.022
 0.001  -0.002  -0.018   0.000   0.090   0.000
 0.000   0.000   0.000  -0.015   0.000  -0.011
```

So the whole tensor is:

```
 0.041   0.052   0.205   0.000   0.006   0.000
 0.163  -0.056   0.182   0.000   0.003   0.000
 0.411   0.221   0.404   0.000   0.032   0.000
 0.000   0.000   0.000  -0.058   0.000  -0.019
 0.013  -0.006  -0.016   0.000  -0.021   0.000
 0.000   0.000   0.000  -0.011   0.000  -0.049
```

The strain yy was repeated from a mesh of 5×4×1, which returned these values of ε∞ for its two senses:

```
3.277598 3.581622 2.833334 -0.001432 -0.017086 -0.000048
3.243215 3.512259 2.809255 -0.001096 -0.017692 -0.000032
```

Its largest entry is p₃₁ = 0.411. The entries with the atoms held miss the crystal's symmetry by up to 0.0021, the tests of the frequencies move the ions' part by up to 0.0003, and an error of 4% in every Raman tensor, half of the largest change that the finer mesh made in a tensor's square, by up to 0.0153. That repeat moves its column by up to 0.0121. In quadrature, and rounded up, that is ±0.020. The cutoff and the size of the strains weren't tested.

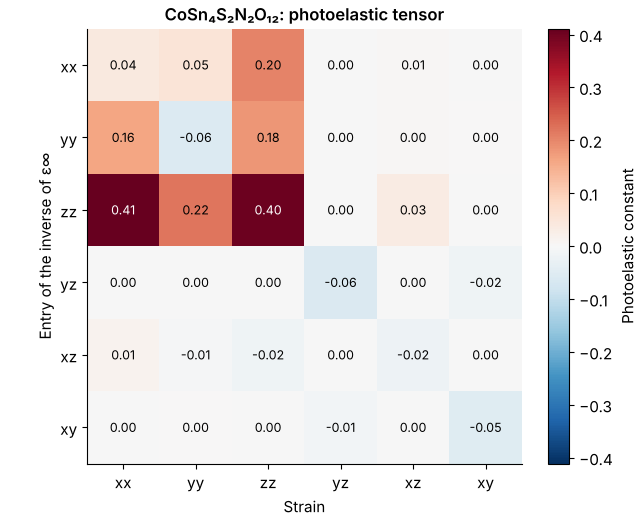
The photoelastic constants of polymorph S6 of CoSn4S2N2O12, with the atoms free: the change of each entry of the inverse of ε∞ for each strain.

The same stresses and forces give the elastic constants in GPa, with the atoms free:

```
 80.1   26.5   13.3    0.0   -1.3    0.0
 26.5  191.7   12.5    0.1    1.0    0.0
 13.3   12.5   22.3    0.0    0.0    0.0
  0.0    0.1    0.0    2.7    0.0   -0.6
 -1.3    1.0    0.0    0.0    7.4    0.0
  0.0    0.0    0.0   -0.6    0.0   49.3
```

Their inverse gives the strains for a pressure of 1 GPa as -0.5111, -0.1861, -4.0731, 0.0031, -0.0667, 0.0000%. Through p, ε∞ then changes by 0.09199, 0.10223 and 0.15124 along x, y and z, and over 2n that is 0.02548, 0.02717 and 0.04503 in the index for each GPa.

Sound bends light in proportion to n⁶p²/ρv³. The density ρ is 4604 kg/m³, and the speed v of a compression along each axis, taken as √(C/ρ) with that axis's own constant, is 4171, 6452 and 2201 m/s. With the light's polarisation as rows and the sound's direction as columns, the figures in 10⁻¹⁵ s³/kg are:

```
 0.17   0.08  29.56
 3.52   0.11  30.04
11.36   0.89  74.67
```

That leaves out the coupling to shear waves along an axis of low symmetry.

The error bars are numerical, and rounded up. They leave out the functional's own error, which is usually the larger, and all effects of temperature.

These are this log's own runs. The modes and the unstrained crystal's tensors are from those of the earlier logs, whose wall times name their builds.

```
Our DFT code, r²SCAN+rVV10+U with spin, the stress and forces of a strained cell: 42 atoms (Cm at rest), 7×5×2 k-points, 500 eV, 84 s (median of 12 runs) on one NVIDIA H100 GPU
Our DFT code, HSE06 with spin, ε∞ of a strained cell: 42 atoms (Cm at rest), 3×3×1 k-points, 500 eV, 3.5 min (median of 12 runs) on one NVIDIA H100 GPU
Our DFT code, HSE06 with spin, ε∞ of a strained cell, from a finer mesh: 42 atoms (Cm at rest), 5×4×1 k-points, 500 eV, 7.6 min (median of 2 runs) on one NVIDIA H100 GPU
```
